# Photoelasticity: Mg5Sn4O2F14, polymorph F1

The nominal charges in Mg5Sn4O2F14 are Mg +2, Sn +2, O -2 and F -1.

## Ordering F1-1 (P1)

It stands for 87% of the polymorph at 300 K. Its modes are its own, so what follows isn't averaged with other orderings.

The modes are from r²SCAN+rVV10, and the response to a field from r²SCAN, in our DFT code.

A strain changes the refractive indices. The photoelastic tensor p is the slope of the inverse of ε∞ against the strain.

The relaxed cell was strained in each of the six ways, in both senses, with the atoms held at their fractional places. The stress in GPa, positive in tension, and the forces in eV/Å are from r²SCAN+rVV10 on a mesh of 5×3×2 k-points. ε∞ is from r²SCAN on a mesh of 4×2×2. Shears are engineering strains, and tensors are listed as xx, yy, zz, yz, xz and xy. Our DFT code returned:

```
strain xx +1%
stress 1.5393 0.6702 0.5003 0.0148 -0.0298 0.0235
ε∞ 3.455936 2.933709 2.659036 -0.063579 -0.025472 0.025337
O1 -0.02096 -0.00741 0.02942
O2 -0.04058 -0.00204 0.03710
O3 0.01770 0.02121 -0.01396
O4 -0.01412 0.02539 -0.03763
F1 0.02182 0.01288 0.02563
F2 0.02867 -0.01377 0.03226
F3 -0.02338 -0.02417 -0.03127
F4 -0.02319 0.02465 -0.03311
F5 0.03864 0.02196 0.03127
F6 0.02625 -0.02688 0.03317
F7 0.03168 0.00510 0.00261
F8 0.03368 -0.00516 0.00289
F9 0.00547 -0.01158 0.00296
F10 0.00956 0.00787 -0.00167
F11 -0.01371 -0.00745 -0.00364
F12 0.03197 0.00090 0.02015
F13 -0.04266 -0.01812 -0.02903
F14 0.00699 0.03337 -0.03789
F15 -0.01808 -0.00593 -0.00272
F16 -0.04904 -0.01707 -0.00811
F17 0.00099 -0.03314 0.03399
F18 0.00042 0.04035 0.04147
F19 -0.02054 0.01029 -0.02915
F20 -0.02362 -0.01147 -0.03056
F21 -0.01776 0.02473 -0.01870
F22 0.00014 0.00122 0.00330
F23 0.00686 -0.03437 -0.03707
F24 -0.04205 0.01803 -0.02930
F25 -0.01242 0.02569 0.00481
F26 0.02617 0.00436 0.03679
F27 -0.02900 0.01829 -0.01762
F28 -0.02996 -0.01777 -0.01958
Mg1 0.00942 -0.00934 0.01200
Mg2 0.00257 0.01011 0.01000
Mg3 -0.01898 -0.00561 -0.01049
Mg4 -0.00622 0.00548 -0.00938
Mg5 -0.01271 -0.00173 -0.00119
Mg6 -0.00275 0.00372 -0.00351
Mg7 0.00795 0.02253 -0.00565
Mg8 0.00904 -0.02530 -0.00761
Mg9 -0.02610 0.01565 0.02144
Mg10 -0.01749 0.04042 -0.00820
Sn1 0.11805 -0.07541 -0.02811
Sn2 0.00998 -0.06990 -0.09044
Sn3 0.01570 -0.07990 0.07906
Sn4 0.01699 0.08220 0.07680
Sn5 0.05285 0.12147 -0.07038
Sn6 0.04685 -0.10462 -0.05399
Sn7 -0.01338 0.10724 0.05397
Sn8 -0.05771 -0.09697 0.07886

strain xx -1%
stress -1.6291 -0.7003 -0.5159 -0.0160 0.0174 -0.0269
ε∞ 3.523516 2.960237 2.669107 -0.063908 -0.022886 0.025597
O1 0.02488 0.00823 -0.03093
O2 0.04503 0.00186 -0.03870
O3 -0.01985 -0.02216 0.01829
O4 0.01246 -0.02577 0.04149
F1 -0.02933 -0.01437 -0.02755
F2 -0.03727 0.01646 -0.03497
F3 0.02771 0.02607 0.03198
F4 0.02732 -0.02654 0.03435
F5 -0.04226 -0.02502 -0.03387
F6 -0.03006 0.02896 -0.03465
F7 -0.03523 -0.00589 -0.00529
F8 -0.03733 0.00563 -0.00627
F9 -0.00404 0.01479 -0.00818
F10 -0.00909 -0.00964 -0.00232
F11 0.01274 0.00991 0.00847
F12 -0.03135 -0.00150 -0.02018
F13 0.04738 0.02144 0.03156
F14 -0.00257 -0.03383 0.03969
F15 0.02334 0.00408 0.00606
F16 0.05378 0.01685 0.01160
F17 -0.00536 0.03464 -0.03617
F18 -0.00627 -0.04083 -0.04405
F19 0.02749 -0.01229 0.03021
F20 0.03085 0.01270 0.03226
F21 0.01900 -0.02522 0.01937
F22 -0.00124 -0.00555 0.00251
F23 -0.00159 0.03401 0.03852
F24 0.04788 -0.02243 0.03263
F25 0.02316 -0.02012 -0.00287
F26 -0.03165 -0.00912 -0.04013
F27 0.03112 -0.01988 0.01900
F28 0.03253 0.01899 0.02071
Mg1 -0.01406 0.01186 -0.01394
Mg2 -0.00674 -0.01127 -0.01254
Mg3 0.02371 0.00634 0.01380
Mg4 0.01066 -0.00704 0.01330
Mg5 0.01419 0.00227 0.00196
Mg6 0.00418 -0.00412 0.00393
Mg7 -0.00882 -0.02438 0.00719
Mg8 -0.01023 0.02726 0.00845
Mg9 0.01948 -0.01422 -0.02324
Mg10 0.01759 -0.04216 0.00650
Sn1 -0.13056 0.07621 0.03201
Sn2 -0.00905 0.07573 0.09539
Sn3 -0.01929 0.09185 -0.08819
Sn4 -0.02120 -0.09366 -0.08554
Sn5 -0.05729 -0.12882 0.07264
Sn6 -0.05115 0.11156 0.05703
Sn7 0.01191 -0.11648 -0.05600
Sn8 0.06453 0.10461 -0.08535

strain yy +1%
stress 0.6708 1.4986 0.5839 0.0013 -0.0050 0.0017
ε∞ 3.455441 2.948016 2.655624 -0.063116 -0.024049 0.024553
O1 0.01574 -0.03841 0.01750
O2 -0.00162 0.01368 0.00737
O3 -0.01163 0.01693 -0.02112
O4 -0.02517 0.03141 -0.00522
F1 -0.00920 0.02308 0.02519
F2 -0.01288 -0.01380 0.03147
F3 -0.01265 -0.03377 0.00416
F4 -0.01365 0.03621 0.00730
F5 0.01259 0.03641 -0.02354
F6 0.01274 -0.03589 -0.01000
F7 0.00499 -0.02000 -0.00299
F8 0.00502 0.02144 -0.00379
F9 0.00328 -0.01172 0.00358
F10 0.00840 0.03550 0.01779
F11 -0.00999 -0.00953 -0.00729
F12 0.00219 0.03759 0.00602
F13 -0.02157 -0.01638 -0.02164
F14 0.00045 0.05473 -0.02521
F15 0.01369 -0.03838 -0.00199
F16 -0.00764 0.00159 0.00611
F17 -0.00500 -0.06423 0.02365
F18 -0.00532 0.07119 0.01884
F19 0.00311 0.00484 -0.02913
F20 0.00482 -0.01180 -0.03026
F21 -0.02292 0.12945 -0.08355
F22 -0.01326 0.01124 -0.00084
F23 0.00403 -0.05918 -0.02795
F24 -0.01914 0.01123 -0.02001
F25 0.02999 0.04905 0.00255
F26 -0.00671 -0.00619 0.01975
F27 0.03027 0.08529 -0.00720
F28 0.03288 -0.09005 -0.00917
Mg1 -0.00441 0.00234 0.03943
Mg2 -0.00384 0.00891 0.02788
Mg3 0.00447 0.00549 -0.02762
Mg4 0.00832 -0.01866 -0.02570
Mg5 0.00537 -0.01150 0.01050
Mg6 0.00716 0.01681 0.00155
Mg7 0.01580 0.01172 0.02050
Mg8 0.01696 -0.01541 0.02004
Mg9 -0.07670 0.02193 -0.00099
Mg10 -0.00442 0.02381 -0.03489
Sn1 0.06516 -0.22164 0.02696
Sn2 0.01566 -0.08672 -0.06071
Sn3 -0.01232 -0.15163 0.06667
Sn4 -0.01274 0.15965 0.06694
Sn5 0.00298 0.17828 -0.02642
Sn6 0.00357 -0.14820 -0.01630
Sn7 -0.00178 0.19981 0.04399
Sn8 -0.01510 -0.19650 0.00783

strain yy -1%
stress -0.6997 -1.5736 -0.6088 -0.0020 0.0004 -0.0027
ε∞ 3.522968 2.945451 2.672476 -0.064336 -0.024340 0.026399
O1 -0.02117 0.04381 -0.01861
O2 -0.00342 -0.01812 -0.00720
O3 0.01427 -0.01864 0.02447
O4 0.03112 -0.02750 0.00746
F1 0.01397 -0.02409 -0.02615
F2 0.01772 0.01518 -0.03320
F3 0.01316 0.03440 -0.00678
F4 0.01407 -0.03676 -0.00941
F5 -0.01198 -0.03827 0.02469
F6 -0.01255 0.03653 0.01229
F7 -0.00222 0.02425 0.00085
F8 -0.00222 -0.02597 0.00110
F9 -0.00294 0.01568 -0.01092
F10 -0.00918 -0.03961 -0.02538
F11 0.01022 0.01211 0.01288
F12 0.00559 -0.04568 -0.00646
F13 0.02123 0.01533 0.02423
F14 -0.00272 -0.05964 0.02595
F15 -0.01490 0.04083 0.00514
F16 0.00506 -0.00657 -0.00329
F17 0.00865 0.07036 -0.02435
F18 0.00775 -0.07656 -0.01998
F19 -0.00770 -0.00597 0.02958
F20 -0.00965 0.01196 0.03110
F21 0.02498 -0.13745 0.09097
F22 0.01409 -0.01701 0.00839
F23 -0.00568 0.06339 0.02831
F24 0.01971 -0.01076 0.02341
F25 -0.02920 -0.04829 -0.00196
F26 0.00396 0.00339 -0.02269
F27 -0.03745 -0.09594 0.00919
F28 -0.03981 0.10065 0.01086
Mg1 0.00357 0.00128 -0.04268
Mg2 0.00366 -0.01049 -0.03174
Mg3 -0.00496 -0.00412 0.03160
Mg4 -0.00880 0.01726 0.03075
Mg5 -0.00530 0.01226 -0.01028
Mg6 -0.00736 -0.01788 -0.00170
Mg7 -0.01683 -0.01303 -0.01985
Mg8 -0.01838 0.01630 -0.02006
Mg9 0.08099 -0.01755 0.00101
Mg10 0.00329 -0.02225 0.03368
Sn1 -0.07228 0.23171 -0.02931
Sn2 -0.01799 0.09625 0.06586
Sn3 0.01740 0.16774 -0.07574
Sn4 0.01739 -0.17553 -0.07587
Sn5 -0.00015 -0.18477 0.02494
Sn6 -0.00168 0.15511 0.01573
Sn7 -0.00339 -0.21002 -0.04412
Sn8 0.01805 0.20267 -0.00668

strain zz +1%
stress 0.4988 0.5854 1.6104 -0.0214 -0.0915 0.0032
ε∞ 3.474930 2.938647 2.658446 -0.061910 -0.026230 0.024659
O1 0.02904 0.02163 -0.08593
O2 0.02659 -0.02312 -0.08566
O3 -0.01904 0.00424 0.02376
O4 -0.02781 0.03187 0.00097
F1 -0.00306 -0.01087 0.02840
F2 -0.00287 0.01236 0.02062
F3 0.00865 -0.00883 -0.05950
F4 0.00891 0.00892 -0.05876
F5 -0.01257 0.00928 0.05418
F6 -0.01178 -0.01002 0.06510
F7 0.01301 0.00948 -0.05230
F8 0.00987 -0.01475 -0.05730
F9 0.01761 -0.00074 -0.03479
F10 0.01368 0.00968 -0.03429
F11 -0.02104 -0.00908 0.00444
F12 0.00585 0.00868 0.01766
F13 -0.01210 -0.00632 -0.02785
F14 -0.00642 -0.01289 -0.08507
F15 -0.00741 0.00976 0.05809
F16 -0.01450 -0.01498 0.04418
F17 0.00706 0.01731 0.08980
F18 0.00677 -0.00149 0.10817
F19 0.00327 -0.00969 -0.02467
F20 0.00205 0.00939 -0.02627
F21 0.00132 0.07564 -0.08487
F22 -0.02317 -0.00426 0.05333
F23 -0.00725 0.01214 -0.08589
F24 -0.01475 0.00584 -0.02513
F25 0.01474 0.00681 0.01551
F26 0.00679 0.00504 0.02365
F27 -0.00291 0.01184 -0.01657
F28 -0.00505 -0.01009 -0.01715
Mg1 -0.03021 -0.00339 -0.07454
Mg2 -0.02895 0.00280 -0.08106
Mg3 0.03035 -0.00406 0.07545
Mg4 0.02536 0.00857 0.07402
Mg5 -0.00048 0.00546 0.00053
Mg6 0.00180 -0.00756 -0.00737
Mg7 -0.02454 -0.03297 0.01974
Mg8 -0.02533 0.03095 0.01804
Mg9 0.01472 0.04269 -0.01922
Mg10 0.02813 -0.01275 0.00172
Sn1 0.05560 -0.12192 -0.04930
Sn2 0.03221 -0.03531 -0.13699
Sn3 -0.04062 -0.01855 0.21264
Sn4 -0.03966 0.01623 0.21397
Sn5 0.02632 0.13009 -0.02537
Sn6 0.02161 -0.12658 -0.03592
Sn7 -0.01950 0.12225 0.03236
Sn8 -0.01030 -0.12879 0.03548

strain zz -1%
stress -0.5175 -0.6075 -1.7091 0.0245 0.1042 -0.0046
ε∞ 3.503125 2.955239 2.669787 -0.065548 -0.022061 0.026281
O1 -0.03663 -0.02414 0.10194
O2 -0.03468 0.02565 0.10202
O3 0.02475 -0.00285 -0.02834
O4 0.03204 -0.03167 -0.00230
F1 0.00350 0.01147 -0.02782
F2 0.00296 -0.01202 -0.02030
F3 -0.01057 0.00933 0.05619
F4 -0.01102 -0.00942 0.05609
F5 0.01592 -0.01103 -0.05163
F6 0.01471 0.01070 -0.06151
F7 -0.01296 -0.01194 0.06124
F8 -0.00956 0.01737 0.06581
F9 -0.01857 0.00165 0.03582
F10 -0.01486 -0.00929 0.03744
F11 0.02253 0.01062 -0.00243
F12 -0.00177 -0.01123 -0.01565
F13 0.01190 0.00664 0.02704
F14 0.00611 0.01793 0.08809
F15 0.00962 -0.01441 -0.06651
F16 0.01455 0.01632 -0.05176
F17 -0.00566 -0.02137 -0.09318
F18 -0.00652 0.00497 -0.11295
F19 -0.00405 0.00976 0.02318
F20 -0.00273 -0.01031 0.02526
F21 -0.00109 -0.08062 0.08786
F22 0.02554 0.00229 -0.05599
F23 0.00803 -0.01787 0.08875
F24 0.01589 -0.00713 0.02504
F25 -0.01156 -0.00313 -0.01346
F26 -0.00988 -0.00849 -0.02280
F27 0.00137 -0.01460 0.01630
F28 0.00411 0.01251 0.01668
Mg1 0.03132 0.00317 0.08096
Mg2 0.03084 -0.00109 0.08774
Mg3 -0.03264 0.00209 -0.08153
Mg4 -0.02702 -0.00756 -0.07910
Mg5 0.00122 -0.00512 -0.00102
Mg6 -0.00153 0.00734 0.00745
Mg7 0.02553 0.03398 -0.01953
Mg8 0.02609 -0.03199 -0.01904
Mg9 -0.01960 -0.04071 0.02203
Mg10 -0.03153 0.01406 -0.00760
Sn1 -0.06411 0.12921 0.05280
Sn2 -0.03679 0.03633 0.14567
Sn3 0.04801 0.02236 -0.23233
Sn4 0.04656 -0.01952 -0.23344
Sn5 -0.02655 -0.13561 0.02033
Sn6 -0.02144 0.13194 0.03381
Sn7 0.01653 -0.12989 -0.02944
Sn8 0.01370 0.13535 -0.03582

strain yz +2%
stress 0.0246 -0.0286 -0.0797 1.0896 0.0012 0.0072
ε∞ 3.488355 2.947990 2.664827 -0.057667 -0.024984 0.032428
O1 -0.08155 0.04980 0.03974
O2 0.06346 0.02643 -0.05377
O3 0.07619 -0.05239 -0.01078
O4 -0.10899 -0.00594 0.05928
F1 0.02679 0.07231 -0.01538
F2 -0.02822 0.07686 0.01151
F3 -0.01125 0.01708 -0.02732
F4 0.00973 0.01452 0.01563
F5 0.00945 -0.02975 0.02844
F6 -0.01113 -0.01428 -0.01439
F7 0.01292 0.01739 0.02050
F8 -0.01213 0.01421 -0.03410
F9 -0.01368 0.01843 -0.00233
F10 0.01307 0.02849 0.00906
F11 -0.01771 -0.02130 -0.01565
F12 -0.02379 0.02416 0.00805
F13 -0.05319 -0.05234 0.01667
F14 0.00631 -0.05714 -0.00561
F15 0.01978 -0.01986 0.02800
F16 -0.00496 -0.00138 -0.02030
F17 -0.00594 0.05786 0.01596
F18 0.01006 0.05744 -0.00402
F19 0.02277 -0.07073 -0.01029
F20 -0.02812 -0.07875 0.00997
F21 0.03134 -0.19667 0.17306
F22 0.03212 -0.02863 -0.00090
F23 -0.00373 -0.06348 -0.00046
F24 0.05508 -0.04963 -0.02290
F25 0.00363 -0.00092 0.02137
F26 0.05664 0.07389 -0.01789
F27 -0.03157 -0.02178 0.00109
F28 0.02944 -0.01775 -0.00684
Mg1 -0.01482 0.08768 0.02382
Mg2 0.01701 0.06748 -0.03265
Mg3 -0.01321 -0.07400 0.02804
Mg4 0.00868 -0.07714 -0.00149
Mg5 0.00255 0.00816 0.01649
Mg6 0.00696 0.00036 -0.01229
Mg7 0.02725 0.00696 -0.05413
Mg8 -0.02705 0.00424 0.05861
Mg9 -0.09178 0.01338 0.05115
Mg10 0.02450 -0.04174 -0.02647
Sn1 0.06057 0.11486 -0.21873
Sn2 -0.06254 -0.10573 -0.04492
Sn3 -0.04927 0.10986 0.01951
Sn4 0.05196 0.10682 -0.02450
Sn5 0.06915 -0.02440 0.15536
Sn6 -0.05708 -0.01769 -0.14367
Sn7 0.04588 0.04186 0.16738
Sn8 -0.04162 0.01288 -0.15691

strain yz -2%
stress -0.0370 -0.0351 0.0119 -1.0863 0.0073 -0.0079
ε∞ 3.489700 2.945759 2.663904 -0.069724 -0.023124 0.018537
O1 0.07364 -0.04359 -0.03583
O2 -0.07149 -0.03154 0.05907
O3 -0.06928 0.05115 0.01251
O4 0.11908 0.00582 -0.06078
F1 -0.02488 -0.06972 0.01619
F2 0.02961 -0.07833 -0.01108
F3 0.01105 -0.01338 0.02213
F4 -0.01002 -0.01851 -0.02088
F5 -0.00757 0.02448 -0.02396
F6 0.01258 0.01743 0.01772
F7 -0.01169 -0.01660 -0.01799
F8 0.01346 -0.01512 0.03650
F9 0.00979 -0.00877 -0.00434
F10 -0.01780 -0.03903 -0.01574
F11 0.02421 0.02783 0.02275
F12 0.02868 -0.02816 -0.00514
F13 0.05322 0.05095 -0.01709
F14 -0.00853 0.06161 0.00571
F15 -0.01969 0.01867 -0.02977
F16 0.00383 -0.00071 0.01728
F17 0.00956 -0.06139 -0.01618
F18 -0.00785 -0.05235 0.00335
F19 -0.02488 0.07316 0.00850
F20 0.02625 0.07632 -0.01122
F21 -0.02763 0.17273 -0.15766
F22 -0.02606 0.01699 0.00860
F23 0.00236 0.05863 0.00047
F24 -0.05387 0.05015 0.02288
F25 -0.00054 0.00452 -0.01853
F26 -0.05999 -0.07688 0.01618
F27 0.02895 0.01808 -0.00332
F28 -0.03149 0.02124 0.00445
Mg1 0.01838 -0.08649 -0.02228
Mg2 -0.01313 -0.06889 0.03413
Mg3 0.00883 0.07507 -0.02863
Mg4 -0.01214 0.07533 0.00122
Mg5 -0.00337 -0.00809 -0.01598
Mg6 -0.00698 -0.00065 0.01314
Mg7 -0.02775 -0.00384 0.05223
Mg8 0.02621 -0.00691 -0.06028
Mg9 0.09300 -0.01270 -0.05125
Mg10 -0.02834 0.04774 0.02872
Sn1 -0.07657 -0.08286 0.21912
Sn2 0.06135 0.10969 0.05089
Sn3 0.05154 -0.10297 -0.03006
Sn4 -0.05067 -0.11357 0.01441
Sn5 -0.06864 0.00445 -0.16529
Sn6 0.05728 0.03783 0.13916
Sn7 -0.04847 -0.06880 -0.16300
Sn8 0.04647 0.00996 0.15900

strain xz +2%
stress -0.0677 -0.0132 -0.2268 -0.0044 0.8971 0.0380
ε∞ 3.491450 2.947050 2.660785 -0.064425 -0.010687 0.025149
O1 0.09114 -0.08218 0.08233
O2 0.08885 0.06797 0.07136
O3 -0.07643 0.07969 -0.03797
O4 -0.07168 -0.11704 -0.06823
F1 0.06915 0.02864 -0.00156
F2 0.07811 -0.02934 0.00049
F3 -0.05742 -0.00974 0.01823
F4 -0.05919 0.00892 0.01938
F5 0.06839 0.00680 -0.03340
F6 0.06720 -0.01398 -0.02831
F7 0.00746 -0.00138 0.03412
F8 0.00862 0.00063 0.02641
F9 0.00298 -0.02681 0.04414
F10 -0.00184 0.01743 0.02907
F11 -0.00865 -0.03291 -0.05412
F12 0.03764 -0.02117 0.00915
F13 -0.06250 -0.04316 0.00667
F14 -0.08989 0.01034 -0.00501
F15 -0.00645 0.00344 -0.02105
F16 -0.01006 0.00639 -0.03646
F17 0.09636 -0.01377 0.01065
F18 0.09442 0.01362 0.00495
F19 -0.07036 0.02327 0.00125
F20 -0.07382 -0.02704 -0.00020
F21 -0.05079 0.02805 -0.01827
F22 0.00040 0.03450 -0.04947
F23 -0.08629 -0.00910 -0.00936
F24 -0.05737 0.04262 0.00362
F25 -0.01112 0.00605 0.01636
F26 0.07596 0.05391 -0.00828
F27 -0.03108 -0.01195 -0.00932
F28 -0.03188 0.01366 -0.01266
Mg1 0.03259 -0.00947 -0.03513
Mg2 0.03656 0.01493 -0.03561
Mg3 -0.04426 -0.00889 0.03794
Mg4 -0.03879 0.00778 0.03004
Mg5 -0.00659 -0.00638 -0.00212
Mg6 -0.00912 0.01225 0.00046
Mg7 -0.02652 0.02104 -0.05003
Mg8 -0.03112 -0.01830 -0.04965
Mg9 0.04533 -0.06949 0.05717
Mg10 -0.00382 0.01759 0.05591
Sn1 -0.04854 0.05908 0.14219
Sn2 -0.12167 -0.06011 0.09808
Sn3 0.12457 -0.03902 -0.12157
Sn4 0.12231 0.04012 -0.12253
Sn5 -0.11263 0.01243 0.05276
Sn6 -0.10730 0.00891 0.04994
Sn7 0.10172 -0.00423 -0.04015
Sn8 0.15740 0.01540 -0.05217

strain xz -2%
stress 0.0276 -0.0020 0.1641 0.0017 -0.8882 -0.0397
ε∞ 3.487255 2.946945 2.667781 -0.063120 -0.037416 0.025747
O1 -0.09036 0.07813 -0.08151
O2 -0.08861 -0.06371 -0.07039
O3 0.07756 -0.07579 0.04069
O4 0.07342 0.10712 0.07285
F1 -0.07176 -0.02917 -0.00009
F2 -0.08136 0.03128 -0.00281
F3 0.05362 0.00931 -0.00965
F4 0.05502 -0.00830 -0.01028
F5 -0.06487 -0.00707 0.02255
F6 -0.06290 0.01336 0.01824
F7 -0.00927 0.00102 -0.03728
F8 -0.01035 -0.00045 -0.03034
F9 -0.00204 0.02939 -0.05163
F10 0.00219 -0.01846 -0.03535
F11 0.00862 0.03545 0.06093
F12 -0.03426 0.01895 -0.01020
F13 0.06368 0.04405 -0.00666
F14 0.08976 -0.00928 0.01330
F15 0.00957 -0.00475 0.02554
F16 0.01279 -0.00734 0.04072
F17 -0.09555 0.01318 -0.01877
F18 -0.09537 -0.01224 -0.01335
F19 0.07250 -0.02484 -0.00045
F20 0.07641 0.02768 0.00149
F21 0.05344 -0.02718 0.02044
F22 -0.00071 -0.03810 0.05687
F23 0.08707 0.00723 0.01713
F24 0.05983 -0.04457 -0.00305
F25 0.01536 -0.00394 -0.01651
F26 -0.07963 -0.05854 0.00682
F27 0.03065 0.00979 0.01202
F28 0.03226 -0.01193 0.01494
Mg1 -0.02926 0.01440 0.03606
Mg2 -0.03280 -0.01821 0.03547
Mg3 0.04047 0.01230 -0.03810
Mg4 0.03490 -0.01211 -0.02895
Mg5 0.00747 0.00618 0.00239
Mg6 0.00946 -0.01201 -0.00031
Mg7 0.02963 -0.01984 0.05327
Mg8 0.03442 0.01690 0.05248
Mg9 -0.05126 0.06975 -0.05880
Mg10 -0.00195 -0.01632 -0.05823
Sn1 0.03703 -0.05101 -0.12663
Sn2 0.11836 0.06548 -0.08449
Sn3 -0.12098 0.04842 0.10310
Sn4 -0.11933 -0.04874 0.10416
Sn5 0.10602 -0.02577 -0.04818
Sn6 0.10029 0.00360 -0.04419
Sn7 -0.10169 -0.01131 0.03338
Sn8 -0.14751 -0.00201 0.04137

strain xy +2%
stress 0.0054 -0.0377 -0.0022 0.0044 0.0410 1.3374
ε∞ 3.490546 2.942881 2.662842 -0.060890 -0.023703 0.021495
O1 -0.03562 0.05806 -0.08958
O2 0.01127 0.03125 0.07319
O3 0.01540 -0.01813 0.09834
O4 0.04233 -0.07260 -0.09542
F1 0.02444 -0.04250 0.02361
F2 -0.01945 -0.04867 -0.03433
F3 -0.06166 -0.02875 -0.00840
F4 0.06872 -0.03374 0.00374
F5 0.05494 0.02568 0.00563
F6 -0.06832 0.03505 -0.00580
F7 0.01325 -0.00710 0.00214
F8 -0.01231 -0.01024 -0.01009
F9 -0.02648 0.01624 -0.01568
F10 0.03103 0.01494 0.00806
F11 -0.03101 -0.02359 -0.01293
F12 -0.01218 -0.02773 -0.03092
F13 -0.04227 -0.03691 -0.07311
F14 0.07113 0.00256 0.01260
F15 -0.01108 0.04311 0.01770
F16 -0.01615 0.00615 0.00902
F17 -0.07541 -0.01043 -0.01410
F18 0.08421 -0.02266 0.00414
F19 0.01240 0.02901 0.02542
F20 -0.02177 0.03170 -0.02662
F21 -0.01128 -0.02597 0.02415
F22 0.02651 -0.03462 0.02716
F23 -0.07670 0.01171 -0.01367
F24 0.05169 -0.03812 0.07955
F25 0.00289 0.05429 0.00629
F26 0.00349 0.00158 0.07953
F27 0.01396 0.07912 -0.02868
F28 -0.01740 0.09804 0.03502
Mg1 -0.02559 -0.03075 -0.02733
Mg2 0.02807 -0.03896 0.02411
Mg3 -0.01865 0.04087 -0.01841
Mg4 0.01594 0.04618 0.03160
Mg5 0.00029 0.01445 0.00245
Mg6 0.00330 0.01118 0.01020
Mg7 0.05390 0.03763 -0.00733
Mg8 -0.06732 0.04666 0.01484
Mg9 0.03439 -0.17325 -0.05555
Mg10 0.09937 -0.02750 -0.01977
Sn1 -0.00808 0.09297 0.03181
Sn2 -0.14673 0.03586 -0.05549
Sn3 -0.17775 -0.02812 -0.03970
Sn4 0.18495 -0.06379 0.02882
Sn5 0.24199 -0.02036 0.04506
Sn6 -0.21956 0.01430 -0.03569
Sn7 0.19916 -0.01228 0.02158
Sn8 -0.18627 -0.00182 -0.02713

strain xy -2%
stress -0.0954 -0.0465 -0.0176 -0.0102 -0.0367 -1.3406
ε∞ 3.487059 2.949994 2.665515 -0.066643 -0.024385 0.029332
O1 0.03286 -0.05161 0.08290
O2 -0.01330 -0.03606 -0.07866
O3 -0.01477 0.01500 -0.08869
O4 -0.03604 0.07306 0.10177
F1 -0.01876 0.04072 -0.02631
F2 0.02512 0.05046 0.03105
F3 0.06671 0.03314 0.00874
F4 -0.06379 0.02926 -0.00302
F5 -0.05884 -0.03090 -0.00654
F6 0.06383 -0.03002 0.00468
F7 -0.01284 0.00993 -0.00573
F8 0.01273 0.00692 0.00582
F9 0.02710 -0.01299 0.01004
F10 -0.03124 -0.01630 -0.01258
F11 0.03102 0.02665 0.01923
F12 0.01478 0.02006 0.02531
F13 0.05320 0.04160 0.08154
F14 -0.07548 -0.00793 -0.01153
F15 0.01172 -0.04012 -0.01239
F16 0.01786 -0.00962 -0.00609
F17 0.08134 0.01762 0.01252
F18 -0.07979 0.01648 -0.00541
F19 -0.01819 -0.03000 -0.02332
F20 0.01611 -0.03116 0.02925
F21 0.01135 0.02719 -0.02438
F22 -0.02671 0.03083 -0.02033
F23 0.07313 -0.00678 0.01477
F24 -0.03961 0.03261 -0.06999
F25 0.00091 -0.06030 -0.00807
F26 -0.01143 -0.00797 -0.09070
F27 -0.01750 -0.09218 0.03510
F28 0.01446 -0.08482 -0.02883
Mg1 0.02753 0.03437 0.02449
Mg2 -0.02508 0.03577 -0.02687
Mg3 0.01512 -0.03868 0.02181
Mg4 -0.01907 -0.04813 -0.02789
Mg5 -0.00046 -0.01356 -0.00266
Mg6 -0.00387 -0.01231 -0.01002
Mg7 -0.05871 -0.04441 0.00734
Mg8 0.06237 -0.03971 -0.01558
Mg9 -0.02881 0.17805 0.05484
Mg10 -0.09790 0.01982 0.02093
Sn1 -0.00642 -0.08555 -0.02213
Sn2 0.14699 -0.01205 0.06914
Sn3 0.17586 0.06165 0.02315
Sn4 -0.18768 0.02986 -0.04490
Sn5 -0.24190 0.00279 -0.03998
Sn6 0.21852 0.00201 0.04105
Sn7 -0.20308 -0.01072 -0.02965
Sn8 0.19064 0.01804 0.01681
```

For the strain xx, ε∞ xx has the slope (3.455936 − 3.523516)/0.02 = -3.3790. The slope of the inverse is −ε∞⁻¹ (slope) ε∞⁻¹. Here and for the indices, ε∞ is the unstrained one of the permittivity's run, from a mesh of 4×2×2, whose xx, yy, zz, yz, xz and xy are 3.5044, 2.9489, 2.6641, -0.0636, -0.0236, 0.0258. With the light's pairs xx, yy, zz, yz, xz and xy as rows and the strains as columns, and averaged over the symmetry, p with the atoms held is:

```
 0.275   0.275   0.115   0.003  -0.010  -0.007
 0.153  -0.015   0.094  -0.008   0.000   0.019
 0.071   0.118   0.079  -0.005   0.024   0.009
 0.003  -0.006  -0.019  -0.039   0.005  -0.017
 0.017   0.002   0.024   0.004  -0.072  -0.001
-0.002   0.007   0.007  -0.034   0.000   0.019
```

The strain's forces shift the atoms by the inverse of the force constants times those forces, and the Raman tensors turn the shifts into a further change of ε∞, 4π/V times their product. That adds:

```
 0.146   0.357   0.229   0.004  -0.024  -0.017
 0.108   0.155   0.066   0.000   0.023  -0.004
 0.074   0.066   0.162   0.009  -0.038   0.009
-0.003  -0.008   0.012   0.021  -0.010  -0.006
 0.000   0.014   0.014  -0.001   0.021   0.007
 0.000  -0.005  -0.015   0.033  -0.017   0.126
```

So the whole tensor is:

```
 0.422   0.632   0.344   0.007  -0.033  -0.024
 0.261   0.140   0.161  -0.007   0.023   0.015
 0.145   0.184   0.241   0.004  -0.015   0.018
 0.000  -0.014  -0.007  -0.018  -0.005  -0.024
 0.016   0.016   0.038   0.003  -0.051   0.006
-0.002   0.002  -0.008  -0.001  -0.017   0.145
```

The strain xx was repeated from a mesh of 5×3×2, which returned these values of ε∞ for its two senses:

```
3.465994 2.935872 2.659118 -0.063514 -0.025237 0.025599
3.536846 2.962571 2.669160 -0.063833 -0.022633 0.025870
```

Its largest entry is p₁₂ = 0.632. The tests of the frequencies move the ions' part by up to 0.0003, and the Raman tensors' error by up to 0.0012. That repeat moves its column by up to 0.0133. In quadrature, and rounded up, that is ±0.014. The cutoff and the size of the strains weren't tested.

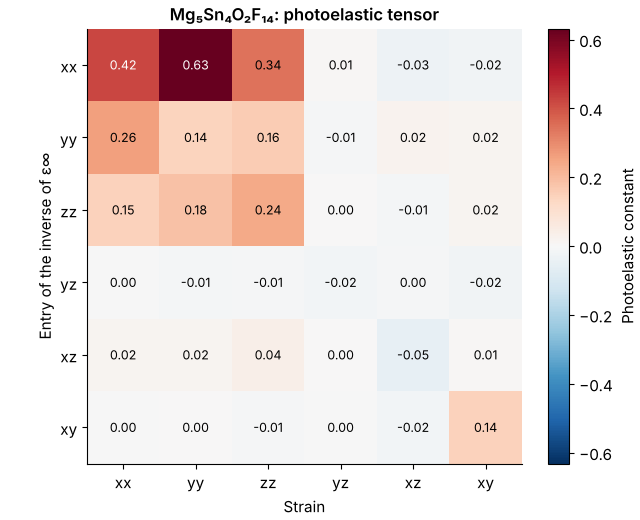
The photoelastic constants of ordering F1-1 (P1), with the atoms free: the change of each entry of the inverse of ε∞ for each strain.

The same stresses and forces give the elastic constants in GPa, with the atoms free:

```
108.6   31.7   19.0    0.3   -3.8    5.5
 31.7   88.4   29.6   -1.3    2.1    4.1
 19.0   29.6   82.1   -1.9   -1.6    5.0
  0.3   -1.3   -1.9   32.3    1.6   -1.5
 -3.8    2.1   -1.6    1.6   15.8    1.0
  5.5    4.1    5.0   -1.5    1.0   38.0
```

Their inverse gives the strains for a pressure of 1 GPa as -0.6034, -0.6325, -0.8708, -0.0506, -0.1642, 0.2716%. Through p, ε∞ then changes by 0.11714, 0.03343 and 0.02889 along x, y and z, and over 2n that is 0.03129, 0.00973 and 0.00885 in the index for each GPa.

Sound bends light in proportion to n⁶p²/ρv³. The density ρ is 4316 kg/m³, and the speed v of a compression along each axis, taken as √(C/ρ) with that axis's own constant, is 5016, 4526 and 4361 m/s. With the light's polarisation as rows and the sound's direction as columns, the figures in 10⁻¹⁵ s³/kg are:

```
14.06  42.94  14.22
 3.20   1.25   1.85
 0.73   1.60   3.07
```

That leaves out the coupling to shear waves along an axis of low symmetry.

The error bars are numerical, and rounded up. They leave out the functional's own error, which is usually the larger, and all effects of temperature.

These are this log's own runs. The modes and the unstrained crystal's tensors are from those of the earlier logs, whose wall times name their builds.

```
Our DFT code, r²SCAN+rVV10, the stress and forces of a strained cell: 50 atoms (P1 at rest), 5×3×2 k-points, 500 eV, 20 s (median of 12 runs) on one NVIDIA H100 GPU
Our DFT code, r²SCAN, ε∞ of a strained cell: 50 atoms (P1 at rest), 4×2×2 k-points, 500 eV, 93 s (median of 12 runs) on one NVIDIA H100 GPU; the unmoved cell's ε∞ took 8 s, but in a newer build
Our DFT code, r²SCAN, ε∞ of a strained cell, from a finer mesh: 50 atoms (P1 at rest), 5×3×2 k-points, 500 eV, 3.2 min (median of 2 runs) on one NVIDIA H100 GPU
```
